# Adsorption of small molecules: Y2Ti3Pb3H30, polymorph S21

The nominal charges in Y2Ti3Pb3H30 are Y +3, Ti +4, Pb +4 and H -1.

## Set-up

The slabs are cut from polymorph S21, as DFT relaxed it. Its indices are those of the surface energies.

The adsorption energy is E = E_both − E_slab − E_molecule, which is negative where the molecule binds. It bears on how the crystal takes to air, and on its use as a sensor or a catalyst.

The face is (0 0 −1), on its best cut. It is the upper side of the (001) slab, whose other side differs and isn't searched. It is in a slab of 152 atoms whose surface cell is 6.56 by 6.81 Å at 90.0°, with one molecule in it. The sites are searched in PET-MAD, an open machine-learned potential trained on r²SCAN, with the D3 dispersion correction added. In each try the molecule is turned at random, lowered at a random place until it touches, and relaxed together with 16 of the slab's atoms. Those over 4 Å under the top are held. Water is also started split, as OH and H. A molecule counts as split if its own bonds have changed. After each try the molecule is taken away and the face relaxed again. If that lies over 0.05 eV under the clean face, the molecule has also set off a change of the face, and E_slab is the changed face's energy. A try doesn't count if it gains over 6 eV, if it only swaps an H with the slab, or if the molecule or a piece of it ends over 4.5 Å from the slab.

## The search

PET-MAD returned −644.3035 eV for the clean slab, and the following for the molecules alone.

| Molecule | Energy (eV) | Bonds (Å) |
| --- | --- | --- |
| H₂O | −15.3019 | O–H 0.96, O–H 0.96 |
| CO₂ | −24.7570 | C–O 1.16, C–O 1.16 |
| CO | −16.0395 | O–C 1.13 |
| NH₃ | −20.7768 | N–H 1.01, N–H 1.01, N–H 1.01 |

### H₂O

The contacts are the shortest distance from each of the molecule's elements to the slab, and name the molecule's atom first. The height is its mean above the face's outermost atom.

| Started | Ended | Energy (eV) | E_slab (eV) | Adsorption energy (eV) | Its bonds (Å) | Closest contacts (Å) | Height (Å) | Face's largest move (Å) | Counts |
| --- | --- | --- | --- | --- | --- | --- | --- | --- | --- |
| split | split | −659.8198 | −644.3035 | −0.214 | O–H 0.96 | H–H 0.74, O–H 0.96 | −3.01 | 2.67 | no: it only swapped an H with the slab |
| whole | whole | −659.7742 | −644.3035 | −0.169 | O–H 0.96, O–H 0.96 | H–H 2.46, O–H 2.50 | −2.39 | 3.07 | yes |
| split | split | −659.7550 | −644.3035 | −0.150 | O–H 0.96 | H–H 0.74, O–H 0.96 | −1.97 | 2.31 | no: it only swapped an H with the slab |
| split | whole | −659.7281 | −644.3035 | −0.123 | O–H 0.96, O–H 0.96 | H–H 2.22, O–H 2.65 | −2.64 | 3.56 | yes |
| split | split | −659.7206 | −644.3035 | −0.115 | O–H 0.96 | H–H 0.74, O–H 0.96 | −0.33 | 1.89 | no: it only swapped an H with the slab |
| whole | whole | −659.7024 | −644.3035 | −0.097 | O–H 0.96, O–H 0.96 | H–H 2.28, O–H 2.60 | 1.36 | 0.52 | yes |
| whole | whole | −659.7023 | −644.3035 | −0.097 | O–H 0.96, O–H 0.96 | H–H 2.28, O–H 2.52 | 1.22 | 0.60 | yes |
| split | split | −659.6818 | −644.3035 | −0.076 | O–H 0.96 | H–H 0.74, O–H 0.96 | −0.01 | 2.46 | no: it only swapped an H with the slab |
| split | split | −659.6815 | −644.3035 | −0.076 | O–H 0.96 | H–H 0.74, O–H 0.96 | −0.88 | 1.92 | no: it only swapped an H with the slab |
| whole | whole | −659.6787 | −644.3035 | −0.073 | O–H 0.96, O–H 0.96 | H–H 2.39, O–H 3.10 | 1.81 | 0.66 | yes |
| whole | whole | −659.6553 | −644.3035 | −0.050 | O–H 0.96, O–H 0.96 | H–H 2.19, O–H 2.96 | 1.66 | 0.43 | yes |
| whole | whole | −659.6419 | −644.3035 | −0.036 | O–H 0.96, O–H 0.96 | H–H 2.31, O–H 2.96 | 1.56 | 0.50 | yes |
| whole | whole | −659.6337 | −644.3035 | −0.028 | O–H 0.96, O–H 0.96 | H–H 2.20, O–H 3.03 | 2.20 | 0.53 | yes |
| split | split | −653.5942 | −644.3035 | 6.011 | O–H 0.95 | H–H 0.88, O–H 1.03 | −0.71 | 0.66 | no: it only swapped an H with the slab |

### CO₂

| Started | Ended | Energy (eV) | E_slab (eV) | Adsorption energy (eV) | Its bonds (Å) | Closest contacts (Å) | Height (Å) | Face's largest move (Å) | Counts |
| --- | --- | --- | --- | --- | --- | --- | --- | --- | --- |
| whole | whole | −669.3025 | −644.3035 | −0.242 | C–O 1.16, C–O 1.16 | O–H 2.96, C–H 2.99 | 2.34 | 0.74 | yes |
| whole | whole | −669.2934 | −644.3035 | −0.233 | C–O 1.16, C–O 1.16 | C–H 2.99, O–H 3.04 | 1.98 | 0.65 | yes |
| whole | whole | −669.2891 | −644.3035 | −0.229 | C–O 1.16, C–O 1.16 | O–H 2.88, C–H 2.93 | 2.05 | 0.69 | yes |
| whole | whole | −669.2810 | −644.3035 | −0.220 | C–O 1.16, C–O 1.16 | O–H 3.03, C–H 3.11 | 2.23 | 0.59 | yes |
| whole | whole | −669.2792 | −644.3035 | −0.219 | C–O 1.16, C–O 1.16 | O–H 2.82, C–H 2.92 | 2.14 | 0.33 | yes |
| whole | whole | −669.2763 | −644.3035 | −0.216 | C–O 1.16, C–O 1.16 | O–H 2.88, C–H 2.97 | 2.12 | 0.46 | yes |
| whole | whole | −669.2705 | −644.3035 | −0.210 | C–O 1.16, C–O 1.16 | C–H 2.89, O–H 2.96 | 1.63 | 0.61 | yes |

### CO

| Started | Ended | Energy (eV) | E_slab (eV) | Adsorption energy (eV) | Its bonds (Å) | Closest contacts (Å) | Height (Å) | Face's largest move (Å) | Counts |
| --- | --- | --- | --- | --- | --- | --- | --- | --- | --- |
| whole | whole | −660.4387 | −644.3035 | −0.096 | O–C 1.13 | C–H 3.47, O–H 3.62 | 2.73 | 0.41 | yes |
| whole | whole | −660.4291 | −644.3035 | −0.086 | O–C 1.13 | C–H 3.64, O–H 3.81 | 3.13 | 0.33 | yes |
| whole | whole | −660.4138 | −644.3035 | −0.071 | O–C 1.13 | O–H 3.31, C–H 3.42 | 2.51 | 0.44 | yes |
| whole | whole | −660.4118 | −644.3035 | −0.069 | O–C 1.13 | C–H 3.16, O–H 3.21 | 2.71 | 0.34 | yes |
| whole | whole | −660.4042 | −644.3035 | −0.061 | O–C 1.13 | C–H 3.50, O–H 3.55 | 2.51 | 0.81 | yes |
| whole | whole | −660.3963 | −644.3035 | −0.053 | O–C 1.13 | C–H 3.27, O–H 3.38 | 2.28 | 0.47 | yes |
| whole | whole | −660.3819 | −644.3035 | −0.039 | O–C 1.13 | C–H 2.99, O–H 3.32 | 2.31 | 0.60 | yes |

### NH₃

| Started | Ended | Energy (eV) | E_slab (eV) | Adsorption energy (eV) | Its bonds (Å) | Closest contacts (Å) | Height (Å) | Face's largest move (Å) | Counts |
| --- | --- | --- | --- | --- | --- | --- | --- | --- | --- |
| whole | whole | −665.1195 | −644.3035 | −0.039 | N–H 1.01, N–H 1.01, N–H 1.02 | H–H 2.41, N–H 2.55 | 1.51 | 0.49 | yes |
| whole | whole | −665.1088 | −644.3035 | −0.028 | N–H 1.01, N–H 1.02, N–H 1.02 | H–H 2.40, N–H 2.57 | 1.76 | 0.78 | yes |
| whole | whole | −665.0815 | −644.3035 | −0.001 | N–H 1.01, N–H 1.01, N–H 1.02 | H–H 2.46, N–H 2.52 | 1.85 | 0.68 | yes |
| whole | whole | −665.0777 | −644.3035 | 0.003 | N–H 1.01, N–H 1.01, N–H 1.02 | N–H 2.56, H–H 2.62 | 1.85 | 0.56 | yes |
| whole | whole | −665.0755 | −644.3035 | 0.005 | N–H 1.01, N–H 1.01, N–H 1.01 | H–H 2.46, N–H 3.10 | 2.16 | 0.57 | yes |
| whole | whole | −665.0380 | −644.3035 | 0.042 | N–H 1.01, N–H 1.01, N–H 1.01 | H–H 2.47, N–H 2.88 | 1.47 | 0.46 | yes |
| whole | whole | −665.0371 | −644.3035 | 0.043 | N–H 1.01, N–H 1.01, N–H 1.01 | H–H 2.57, N–H 3.01 | 1.79 | 0.59 | yes |

For the most strongly bound try, CO₂, E = −669.3025 − (−644.3035) − (−24.7570) = −0.242 eV. The whole search took 13 minutes on a machine with 60 CPU cores.

## Result

| Molecule | PET-MAD (eV) | Closest contacts (Å) |
| --- | --- | --- |
| CO₂ | −0.24 | O–H 2.96, C–H 2.99 |
| H₂O | −0.17 | H–H 2.46, O–H 2.50 |
| CO | −0.10 | C–H 3.47, O–H 3.62 |
| NH₃ | −0.04 | H–H 2.41, N–H 2.55 |

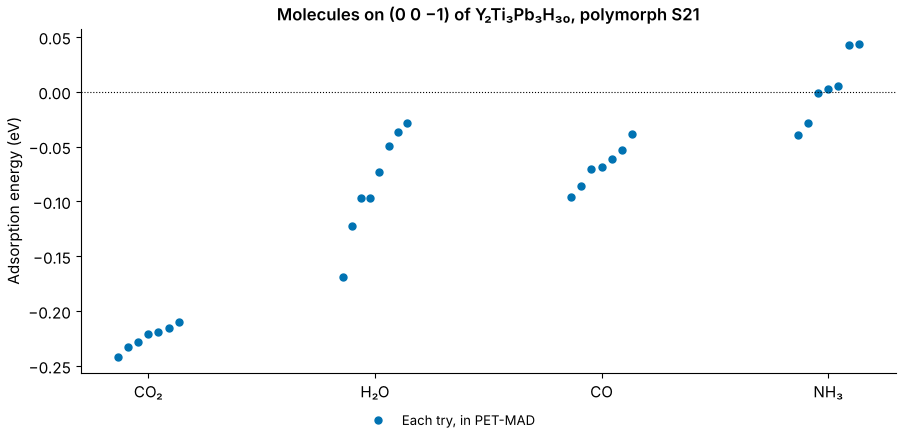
The adsorption energy at the end of each try that counts. Below zero the molecule is bound.

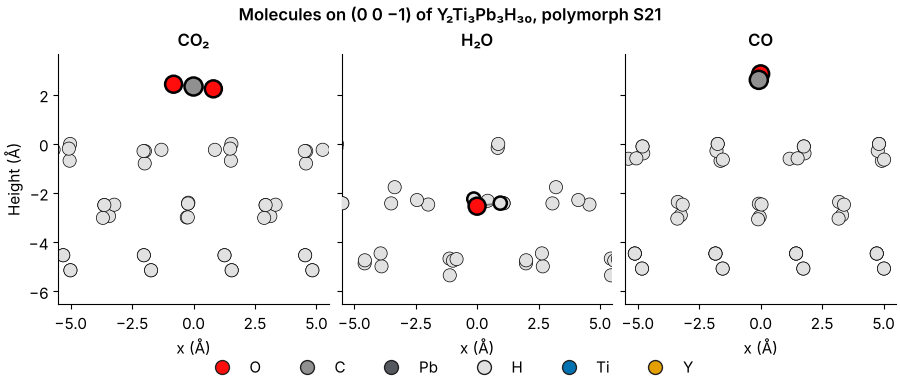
The geometries of the most strongly bound molecules in PET-MAD, seen along y, with a slice of the slab 7.2 Å deep. The molecule's atoms have heavy outlines and are drawn in front, and heights are from the face's outermost atom, which can lie outside the slice.

## Limits

These are static energies at 0 K for one molecule in each cell, with no zero-point energy or entropy. No barrier to splitting was calculated, and a search from random starts can miss the lowest site. Molecules with a spin, such as O₂, were left out, as PET-MAD has none. CO₂ was only started straight, and its lowest try stayed nearly so. Bent and bonded to the face, it might bind far more strongly. Under H₂O an atom of the face moves 3.1 Å. Spin–orbit coupling is left out, though it is strong in Pb. No try has a value in DFT, so these have no error bar.

## Warnings and later runs

These are from the report's output for this calculation, and apply here too.

PET-MAD usually overbinds CO₂. On other faces, DFT bound it more weakly in 95% of 257 checks, by a median of 0.15 eV, or 28%.
